# Thermoelectric transport: SrLi2ThO4, polymorph S15

The bands are VASP's, in r²SCAN, with a Hubbard U where the polymorph has one.

The nominal charges in SrLi2ThO4 are Sr +2, Li +1, Th +4 and O -2.

## Thermoelectric transport in SrLi2ThO4 (S15)

The values are those of state S15, which stands for the polymorph. The bands, and any rates of scattering, are those of the calculation of the carriers.

### From the bands alone

The Seebeck coefficient S is the mean entropy that a carrier takes with it, over its charge. It depends on how the time between collisions changes with energy, and not on its size, so with few carriers, all of one kind, the bands nearly settle it. Rigid bands are filled to each doping. Two simple models show how much it hangs on the scattering: one time for all carriers, and a rate in proportion to the density of states, as sound waves give. σ/τ is the conductivity for each second of that one time. A mean S is tr(σS)/tr σ, in which each direction counts by its conductivity, so off-diagonal terms can put it outside the three entries shown. The second model's rate can turn the sign of S, which is that model's doing and no prediction. Where heat excites about as many carriers as the doping gives, electrons and holes cancel in S, which then hangs on the gap and on the ratio of their times.

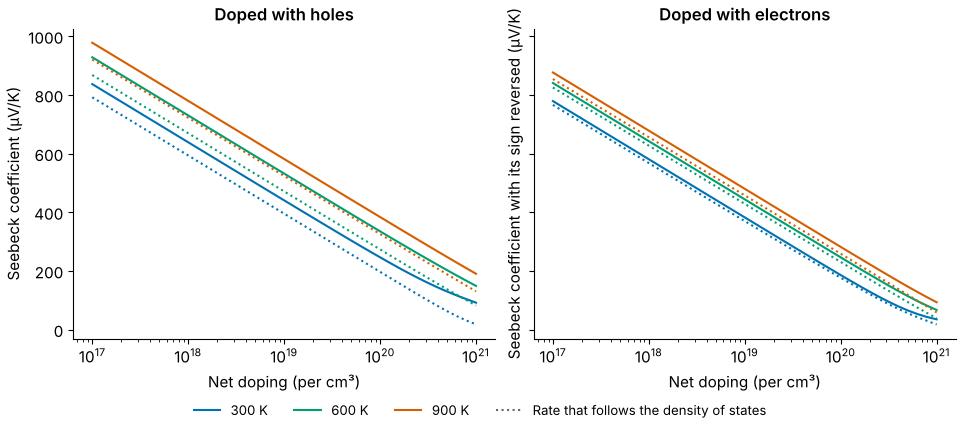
The Seebeck coefficient of SrLi2ThO4 (S15) from its bands alone, for grains side by side. Solid lines give every carrier the same time between collisions, and dotted ones a rate of scattering in proportion to the density of states.

With holes, BoltzTraP2's sums give the following, with S in μV/K:

| T (K) | Net doping per cm³ | Fermi level into the band (eV) | S xx | S yy | S zz | Mean S | Mean S in the second model | σ/τ (S/(m s)) |
| --- | --- | --- | --- | --- | --- | --- | --- | --- |
| 300 | 10¹⁷ | −0.198 | +841 | +858 | +961 | +837 | +792 | 1.20×10¹⁵ |
| 300 | 3×10¹⁷ | −0.170 | +746 | +764 | +869 | +742 | +697 | 3.61×10¹⁵ |
| 300 | 10¹⁸ | −0.139 | +643 | +660 | +767 | +638 | +593 | 1.20×10¹⁶ |
| 300 | 3×10¹⁸ | −0.110 | +548 | +566 | +674 | +544 | +499 | 3.61×10¹⁶ |
| 300 | 10¹⁹ | −0.079 | +445 | +463 | +573 | +440 | +395 | 1.20×10¹⁷ |
| 300 | 3×10¹⁹ | −0.049 | +351 | +369 | +485 | +347 | +300 | 3.57×10¹⁷ |
| 300 | 10²⁰ | −0.015 | +250 | +270 | +404 | +246 | +197 | 1.16×10¹⁸ |
| 300 | 3×10²⁰ | +0.023 | +164 | +190 | +362 | +162 | +103 | 3.22×10¹⁸ |
| 300 | 10²¹ | +0.078 | +85 | +126 | +309 | +92 | +18 | 8.50×10¹⁸ |
| 600 | 10¹⁷ | −0.458 | +921 | +965 | +1120 | +928 | +868 | 7.41×10¹⁴ |
| 600 | 3×10¹⁷ | −0.401 | +826 | +871 | +1027 | +834 | +773 | 2.22×10¹⁵ |
| 600 | 10¹⁸ | −0.339 | +723 | +767 | +925 | +730 | +669 | 7.40×10¹⁵ |
| 600 | 3×10¹⁸ | −0.282 | +628 | +673 | +831 | +635 | +575 | 2.22×10¹⁶ |
| 600 | 10¹⁹ | −0.220 | +524 | +569 | +727 | +532 | +471 | 7.38×10¹⁶ |
| 600 | 3×10¹⁹ | −0.162 | +430 | +475 | +632 | +437 | +376 | 2.20×10¹⁷ |
| 600 | 10²⁰ | −0.099 | +327 | +372 | +528 | +335 | +273 | 7.21×10¹⁷ |
| 600 | 3×10²⁰ | −0.038 | +234 | +281 | +431 | +243 | +180 | 2.05×10¹⁸ |
| 600 | 10²¹ | +0.037 | +136 | +185 | +318 | +149 | +82 | 5.80×10¹⁸ |
| 900 | 10¹⁷ | −0.748 | +967 | +1010 | +1135 | +978 | +920 | 4.72×10¹⁴ |
| 900 | 3×10¹⁷ | −0.662 | +873 | +916 | +1042 | +883 | +826 | 1.42×10¹⁵ |
| 900 | 10¹⁸ | −0.569 | +769 | +812 | +939 | +780 | +722 | 4.72×10¹⁵ |
| 900 | 3×10¹⁸ | −0.484 | +674 | +718 | +845 | +685 | +627 | 1.42×10¹⁶ |
| 900 | 10¹⁹ | −0.390 | +571 | +614 | +741 | +581 | +524 | 4.71×10¹⁶ |
| 900 | 3×10¹⁹ | −0.305 | +476 | +519 | +646 | +487 | +429 | 1.41×10¹⁷ |
| 900 | 10²⁰ | −0.211 | +373 | +416 | +542 | +384 | +326 | 4.64×10¹⁷ |
| 900 | 3×10²⁰ | −0.123 | +279 | +322 | +446 | +290 | +232 | 1.34×10¹⁸ |
| 900 | 10²¹ | −0.021 | +178 | +221 | +338 | +190 | +130 | 4.00×10¹⁸ |

With four different tenths of the k-points left out of the fit, the mean S at 300 K and 10¹⁹ holes per cm³ is +439.5, +440.0, +441.1 and +440.2.

With electrons, BoltzTraP2's sums give the following, with S in μV/K:

| T (K) | Net doping per cm³ | Fermi level into the band (eV) | S xx | S yy | S zz | Mean S | Mean S in the second model | σ/τ (S/(m s)) |
| --- | --- | --- | --- | --- | --- | --- | --- | --- |
| 300 | 10¹⁷ | −0.179 | −780 | −780 | −769 | −779 | −766 | 1.47×10¹⁵ |
| 300 | 3×10¹⁷ | −0.150 | −686 | −685 | −674 | −684 | −671 | 4.41×10¹⁵ |
| 300 | 10¹⁸ | −0.119 | −582 | −581 | −571 | −581 | −567 | 1.47×10¹⁶ |
| 300 | 3×10¹⁸ | −0.090 | −487 | −487 | −476 | −486 | −473 | 4.41×10¹⁶ |
| 300 | 10¹⁹ | −0.059 | −384 | −383 | −373 | −382 | −370 | 1.47×10¹⁷ |
| 300 | 3×10¹⁹ | −0.028 | −289 | −288 | −280 | −288 | −276 | 4.39×10¹⁷ |
| 300 | 10²⁰ | +0.011 | −187 | −186 | −183 | −186 | −176 | 1.45×10¹⁸ |
| 300 | 3×10²⁰ | +0.066 | −99 | −97 | −107 | −98 | −90 | 4.18×10¹⁸ |
| 300 | 10²¹ | +0.198 | −39 | −30 | −79 | −35 | −17 | 1.20×10¹⁹ |
| 600 | 10¹⁷ | −0.400 | −843 | −838 | −870 | −840 | −825 | 1.37×10¹⁵ |
| 600 | 3×10¹⁷ | −0.343 | −749 | −743 | −776 | −746 | −731 | 4.10×10¹⁵ |
| 600 | 10¹⁸ | −0.281 | −645 | −640 | −673 | −642 | −627 | 1.37×10¹⁶ |
| 600 | 3×10¹⁸ | −0.224 | −550 | −545 | −578 | −548 | −532 | 4.10×10¹⁶ |
| 600 | 10¹⁹ | −0.161 | −447 | −441 | −475 | −444 | −428 | 1.37×10¹⁷ |
| 600 | 3×10¹⁹ | −0.102 | −352 | −347 | −382 | −349 | −334 | 4.09×10¹⁷ |
| 600 | 10²⁰ | −0.032 | −249 | −243 | −283 | −246 | −230 | 1.35×10¹⁸ |
| 600 | 3×10²⁰ | +0.046 | −158 | −150 | −202 | −154 | −136 | 3.91×10¹⁸ |
| 600 | 10²¹ | +0.189 | −73 | −59 | −137 | −67 | −39 | 1.13×10¹⁹ |
| 900 | 10¹⁷ | −0.638 | −880 | −872 | −945 | −876 | −854 | 1.25×10¹⁵ |
| 900 | 3×10¹⁷ | −0.552 | −786 | −777 | −851 | −782 | −759 | 3.75×10¹⁵ |
| 900 | 10¹⁸ | −0.459 | −682 | −673 | −747 | −678 | −656 | 1.25×10¹⁶ |
| 900 | 3×10¹⁸ | −0.374 | −587 | −579 | −653 | −583 | −561 | 3.74×10¹⁶ |
| 900 | 10¹⁹ | −0.280 | −484 | −475 | −550 | −480 | −457 | 1.25×10¹⁷ |
| 900 | 3×10¹⁹ | −0.193 | −389 | −380 | −456 | −385 | −362 | 3.73×10¹⁷ |
| 900 | 10²⁰ | −0.093 | −286 | −277 | −355 | −282 | −258 | 1.23×10¹⁸ |
| 900 | 3×10²⁰ | +0.011 | −193 | −183 | −267 | −189 | −163 | 3.56×10¹⁸ |
| 900 | 10²¹ | +0.169 | −97 | −85 | −179 | −93 | −58 | 1.02×10¹⁹ |

With four different tenths of the k-points left out of the fit, the mean S at 300 K and 10¹⁹ electrons per cm³ is −382.3, −382.3, −382.4 and −382.3.

### Limits

The error bar on a Seebeck coefficient from the bands alone is its largest change when a tenth of the k-points is left out of the fit. That covers the sampling alone, and not the functional or the model. Along [1 2 0] and [0 −1 2] the holes' mass is over 3, so their motion that way would be by hopping, and band transport's values along it aren't to be believed. Along [0 −1 2] the electrons' mass is over 3, so their motion that way would be by hopping, and band transport's values along it aren't to be believed. Spin–orbit coupling is left out of S15, though heavy elements make up much of a band edge in the run that relaxed the cell, so that side's mass is uncertain. No power factor is given. It would need the static permittivity and the elastic constants of this cell from DFT. The bands are taken as rigid, and as they are at 0 K. Whether the crystal can be doped so far, or survives these temperatures, isn't decided here.
